# Isotope shifts of the vibrations: CsZnCuF4, polymorph S1

The nominal charges in CsZnCuF4 are Cs +1, Zn +2, Cu +1 and F -1.

The modes are from r²SCAN+rVV10, in our DFT code.

Changing an isotope changes the masses and leaves the force constants alone, so the shifts show which atoms each line belongs to. The dynamical matrix was built again from the force constants that were calculated for the vibrations at Γ, with each of the elements below in turn given another mass, and modes were paired by the overlap of their eigenvectors. A star marks a pair whose squared overlap is under 0.7, where the new mass mixes neighbouring modes and the shift means little. The masses are physical constants.

| Element | Usual mass (amu) | Substituted mass (amu) |
| --- | --- | --- |
| Cu | 63.546 | 64.928 |
| Zn | 65.380 | 67.925 |

| cm⁻¹ | Symmetry | Cu's share (%), and shift with ⁶⁵Cu (cm⁻¹) | Zn's share (%), and shift with ⁶⁸Zn (cm⁻¹) |
| --- | --- | --- | --- |
| 32.0 | Bu | 82, -0.29 | 3, -0.02 |
| 32.6 | Bu | 8, -0.02 | 6, -0.04 |
| 44.1 | Ag | 1, -0.01 | 1, -0.01 |
| 46.4 | Au | 13, -0.07 | 4, -0.04 |
| 46.7 | Bg | 22, -0.11 | 10, -0.09 |
| 52.7 | Au | 63, -0.36 | 18, -0.20 |
| 53.6 | Ag | 5, -0.03 | 5, -0.05 |
| 56.0 | Au | 30, -0.17 | 32, -0.32 |
| 59.9 | Bu | 32, -0.21 | 10, -0.12 |
| 73.6 | Bg | 3, -0.02 | 0, 0.00 |
| 74.9 | Ag | 32, -0.26 | 2, -0.04 |
| 76.6 | Au | 51, -0.42 | 3, -0.05 |
| 79.2 | Ag | 23, -0.20 | 15, -0.24 |
| 82.2 | Bu | 60, -0.54 | 9, -0.14 |
| 86.4 | Bg | 8, -0.08 | 3, -0.06 |
| 86.5 | Bu | 30, -0.27 | 11, -0.18 |
| 87.5 | Au | 43, -0.40 | 4, -0.07 |
| 88.4 | Bu | 50, -0.47 | 4, -0.06 |
| 88.5 | Ag | 22, -0.20 | 11, -0.19 |
| 95.9 | Bg | 39, -0.40 | 1, -0.01 |
| 99.7 | Ag | 39, -0.42 | 2, -0.04 |
| 104.7 | Au | 12, -0.14 | 49, -1.00 |
| 105.8 | Bu | 39, -0.45 | 21, -0.44 |
| 110.2 | Au | 48, -0.57 | 17, -0.37 |
| 116.6 | Bg | 15, -0.18 | 15, -0.34 |
| 124.8 | Ag | 15, -0.20 | 29, -0.71 |
| 125.0 | Au | 23, -0.31 | 52, -1.23 |
| 133.6 | Bu | 5, -0.07 | 47, -1.20 |
| 137.1 | Au | 10, -0.15 | 39, -0.99 |
| 140.3 | Bu | 37, -0.56 | 17, -0.46 |
| 150.5 | Bu | 14, -0.22 | 34, -0.96 |
| 152.5 | Ag | 2, -0.04 | 5, -0.16 |
| 156.0 | Bg | 1, -0.02 | 24, -0.71 |
| 158.1 | Au | 9, -0.15 | 34, -1.04 |
| 167.0 | Ag | 2, -0.03 | 19, -0.60 |
| 170.9 | Ag | 13, -0.24 | 42, -1.37 |
| 175.2 | Bg | 5, -0.09 | 0, 0.00 |
| 175.2 | Au | 23, -0.43 | 4, -0.12 |
| 175.5 | Bu | 10, -0.19 | 38, -1.31 |
| 183.8 | Au | 10, -0.19 | 11, -0.38 |
| 191.0 | Bu | 3, -0.06 | 15, -0.53 |
| 191.5 | Ag | 1, -0.02 | 17, -0.58 |
| 196.3 | Bg | 0, -0.01 | 1, -0.02 |
| 201.6 | Bu | 6, -0.12 | 16, -0.61 |
| 203.1 | Au | 6, -0.12 | 11, -0.41 |
| 203.9 | Bg | 6, -0.13 | 3, -0.11 |
| 204.4 | Bu | 3, -0.07 | 5, -0.19 |
| 214.6 | Ag | 5, -0.11 | 10, -0.37 |
| 225.4 | Bg | 0, 0.00 | 8, -0.36 |
| 231.8 | Bu | 2, -0.04 | 13, -0.67 |
| 242.9 | Bu | 1, -0.03 | 73, -3.30 |
| 246.9 | Ag | 1, -0.02 | 2, -0.11 |
| 250.2 | Au | 4, -0.10 | 3, -0.16 |
| 252.7 | Bg | 0, 0.00 | 12, -0.55 |
| 261.1 | Ag | 0, -0.01 | 1, -0.05 |
| 263.4 | Bu | 6, -0.16 | 19, -0.92 |
| 280.3 | Bu | 3, -0.08 | 28, -1.49 |
| 283.3 | Ag | 1, -0.03 | 9, -0.52 |
| 284.2 | Au | 1, -0.02 | 31, -1.67 |
| 291.7 | Ag | 0, -0.01 | 10, -0.54 |
| 305.1 | Ag | 5, -0.17 | 8, -0.44 |
| 315.2 | Au | 0, 0.00 | 39, -2.30 |
| 316.0 | Bu | 2, -0.07 | 9, -0.58 |
| 320.9 | Bu | 2, -0.08 | 22, -1.27 |
| 330.8 | Bg | 0, 0.00 | 17, -1.04 |
| 338.4 | Au | 0, 0.00 | 15, -0.94 |
| 342.8 | Bu | 3, -0.11 | 30, -1.91 |
| 369.2 | Ag | 0, 0.00 | 3, -0.23 |
| 386.4 | Bu | 0, 0.00 | 21, -1.47 |
| 424.0 | Ag | 2, -0.08 | 0, -0.02 |
| 425.4 | Bu | 1, -0.04 | 5, -0.42 |
| 435.4 | Au | 2, -0.10 | 15, -1.21 |
| 437.1 | Bg | 0, 0.00 | 2, -0.18 |
| 474.6 | Bg | 0, 0.00 | 5, -0.48 |
| 481.8 | Bu | 7, -0.34 | 6, -0.51 |
| 484.6 | Ag | 0, -0.01 | 7, -0.66 |
| 521.4 | Ag | 6, -0.34 | 1, -0.05 |
| 532.0 | Bu | 30, -1.68 | 0, -0.02 |
| 535.0 | Ag | 26, -1.43 | 0, 0.00 |
| 560.6 | Au | 33, -1.97 | 0, -0.02 |
| 586.3 | Bu | 28, -1.74 | 0, -0.05 |

For a small change of mass, or a mode that the element dominates, and unless the mode mixes with a near one of its own symmetry, a shift is close to ω[√(1 − s(1 − m/m′)) − 1], where m and m′ are the two masses and s is the element's share of the kinetic energy. That is exact for a diatomic molecule, and for any mode to first order in the change of mass. For the mode at 243 cm⁻¹ (Bu) with ⁶⁸Zn that is 242.9 × [√(1 − 0.728 × 0.0375) − 1] = -3.33 cm⁻¹, against -3.30 from the whole matrix. The shifts are harmonic, and leave out the change of volume and the disorder of a mixture of isotopes.

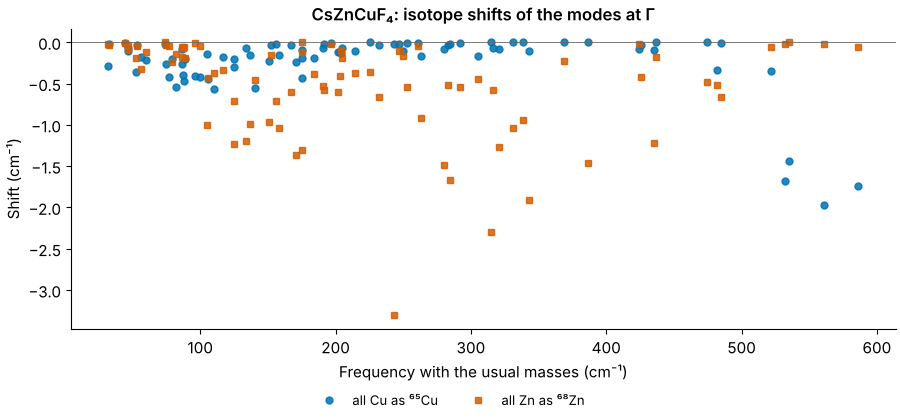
How far each real mode at Γ of polymorph S1 of CsZnCuF4 moves when all atoms of one element are given another isotope's mass.
